# Inelastic neutron scattering: V3Sn5ClO12, polymorph F2

The nominal charges in V3Sn5ClO12 are V +5, Sn +2, Cl -1 and O -2.

The phonons here are calculated in the learned interatomic potential that was used for the structure search.

A neutron that creates a phonon loses that phonon's energy, so the scattering at each momentum transfer Q maps the spectrum. For one mode of angular frequency ω and eigenvector e, the strength is |Σ b·exp(−Q·U·Q/2)·(Q·e)/√m|²·(n + 1)·ħ/(2ω). Σ runs over the primitive cell's N atoms, b is the natural element's coherent scattering length in pymatgen's table, U the atom's mean square displacement, m its mass and n the mode's occupation. The dynamical matrix is taken at Q with the atoms' positions in its phases, so e already holds the phase factor through which the atoms interfere. S(Q, E) is the sum of the strengths in an energy bin, averaged over the directions of Q, and divided by N and by the bin's width. Modes under 0.1 THz are left out.

Polymorph F2 is an ensemble of orderings. This covers ordering F2-1 (P1, 42 atoms) and ordering F2-5 (P1, 42 atoms), which stand for 88% and 10% of its weight at 300 K, each for itself and for any uncalculated orderings that are assigned to it.

## Ordering F2-1

The phonons are the learned potential's, from a supercell of 3066 atoms. In each of 40 shells of Q, 0.25 1/Å thick, 100 vectors were drawn at random. The table gives S(Q, E) in thousandths of fm² per meV and atom, averaged over ranges of Q in 1/Å. Empty rows are skipped. Below the optical modes the scattering comes from few of the vectors, and is the least sure. Warming fills the low modes, but its thermal factor also weakens every one-phonon line, so the warm spectrum can lie under the cold one at high energies.

| Energy (meV) | 20 K, Q 0 to 2 | 20 K, Q 2 to 4 | 20 K, Q 4 to 6 | 20 K, Q 6 to 8 | 20 K, Q 8 to 10 | 300 K, Q 2 to 10 |
| --- | --- | --- | --- | --- | --- | --- |
| 0.0 to 2.6 | 0.1 | 0.9 | 5.0 | 12.9 | 17.8 | 70.9 |
| 2.6 to 5.2 | 0.2 | 4.4 | 9.3 | 18.4 | 32.4 | 81.4 |
| 5.2 to 7.9 | 0.6 | 10.6 | 23.7 | 40.3 | 70.1 | 119.6 |
| 7.9 to 10.5 | 1.1 | 13.5 | 30.1 | 60.5 | 93.8 | 122.9 |
| 10.5 to 13.1 | 1.0 | 14.0 | 29.9 | 59.1 | 90.3 | 99.6 |
| 13.1 to 15.7 | 1.8 | 19.4 | 45.1 | 91.4 | 133.3 | 121.5 |
| 15.7 to 18.4 | 2.0 | 20.7 | 49.6 | 98.4 | 137.2 | 114.3 |
| 18.4 to 21.0 | 1.5 | 13.7 | 34.2 | 68.0 | 98.2 | 75.8 |
| 21.0 to 23.6 | 1.0 | 10.2 | 24.6 | 48.2 | 69.5 | 52.0 |
| 23.6 to 26.2 | 1.0 | 11.1 | 27.7 | 51.2 | 75.4 | 52.5 |
| 26.2 to 28.9 | 1.2 | 11.8 | 30.4 | 56.0 | 80.4 | 53.0 |
| 28.9 to 31.5 | 1.0 | 10.1 | 26.4 | 47.5 | 69.7 | 44.0 |
| 31.5 to 34.1 | 1.0 | 9.7 | 26.3 | 45.8 | 69.0 | 42.2 |
| 34.1 to 36.7 | 1.1 | 8.9 | 23.9 | 42.8 | 65.3 | 37.5 |
| 36.7 to 39.4 | 0.9 | 6.4 | 17.4 | 32.3 | 48.3 | 26.9 |
| 39.4 to 42.0 | 0.8 | 6.7 | 16.8 | 31.0 | 46.2 | 25.9 |
| 42.0 to 44.6 | 0.8 | 6.8 | 16.6 | 30.9 | 45.9 | 25.3 |
| 44.6 to 47.2 | 0.6 | 5.8 | 15.8 | 28.5 | 40.9 | 22.9 |
| 47.2 to 49.8 | 0.6 | 6.4 | 16.3 | 28.1 | 41.1 | 22.9 |
| 49.8 to 52.5 | 1.0 | 9.1 | 24.7 | 42.9 | 64.6 | 34.8 |
| 52.5 to 55.1 | 0.6 | 6.3 | 16.0 | 28.1 | 40.9 | 22.2 |
| 55.1 to 57.7 | 0.9 | 8.9 | 23.1 | 41.3 | 61.4 | 32.3 |
| 57.7 to 60.3 | 1.2 | 9.4 | 24.0 | 44.6 | 66.6 | 34.2 |
| 60.3 to 63.0 | 1.2 | 7.9 | 20.4 | 36.7 | 55.9 | 28.3 |
| 63.0 to 65.6 | 1.1 | 6.5 | 17.3 | 31.4 | 48.5 | 24.0 |
| 65.6 to 68.2 | 1.5 | 8.8 | 24.6 | 41.8 | 65.8 | 32.6 |
| 68.2 to 70.8 | 1.4 | 6.8 | 18.4 | 32.8 | 50.8 | 24.9 |
| 70.8 to 73.5 | 0.8 | 3.5 | 9.0 | 15.8 | 25.4 | 12.2 |
| 73.5 to 76.1 | 0.7 | 3.0 | 8.0 | 14.5 | 23.0 | 10.9 |
| 76.1 to 78.7 | 0.8 | 3.7 | 10.3 | 18.9 | 29.1 | 13.9 |
| 78.7 to 81.3 | 0.7 | 2.6 | 7.1 | 12.7 | 19.9 | 9.5 |
| 81.3 to 84.0 | 0.5 | 1.9 | 4.9 | 9.0 | 14.0 | 6.7 |
| 84.0 to 86.6 | 0.9 | 3.3 | 8.8 | 15.9 | 24.0 | 11.6 |
| 86.6 to 89.2 | 0.2 | 0.8 | 1.8 | 3.6 | 5.0 | 2.5 |
| 89.2 to 91.8 | 0.5 | 1.7 | 5.0 | 8.8 | 14.3 | 6.6 |
| 91.8 to 94.4 | 0.5 | 1.8 | 4.5 | 8.9 | 14.0 | 6.4 |
| 120.7 to 123.3 | 0.1 | 0.4 | 1.2 | 2.2 | 3.1 | 1.2 |
| 123.3 to 125.9 | 0.0 | 0.3 | 0.7 | 1.1 | 1.7 | 0.7 |

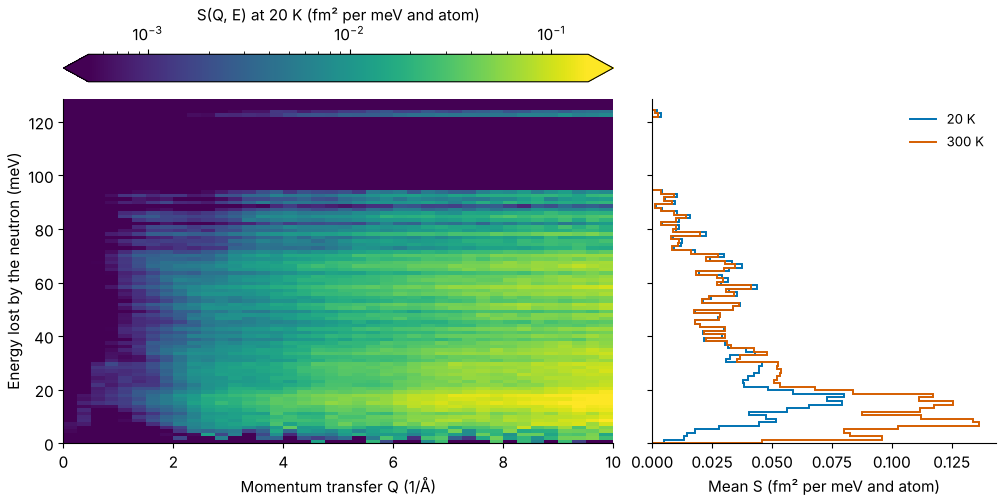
The coherent one-phonon scattering by a powder of ordering F2-1 at 20 K (left, on a logarithmic scale), and its mean over Q from 2 to 10 1/Å at two temperatures (right). The speckle comes from sampling 100 vectors in each shell of Q.

These are the peaks of the mean spectrum at 20 K. A peak is a bin, 1.31 meV wide, that stands over three combined standard errors above the dip between it and any higher one. The search starts after the first bin that lies wholly above 0.1 THz, and at most the ten highest are listed.

| Energy (meV) | THz | S (fm² per meV and atom) | Standard error of S over ten batches of directions |
| --- | --- | --- | --- |
| 8.5 | 2.06 | 0.0515 | ±0.0013 |
| 15.1 | 3.65 | 0.0792 | ±0.0014 |
| 17.7 | 4.28 | 0.0801 | ±0.0008 |
| 29.5 | 7.14 | 0.0459 | ±0.0008 |
| 33.4 | 8.09 | 0.0430 | ±0.0006 |
| 51.8 | 12.53 | 0.0368 | ±0.0006 |
| 55.7 | 13.48 | 0.0352 | ±0.0003 |
| 58.4 | 14.11 | 0.0435 | ±0.0007 |
| 61.0 | 14.75 | 0.0315 | ±0.0004 |
| 66.2 | 16.02 | 0.0374 | ±0.0004 |

## Ordering F2-5

The phonons are the learned potential's, from a supercell of 3066 atoms. In each of 40 shells of Q, 0.25 1/Å thick, 100 vectors were drawn at random. The table gives S(Q, E) in thousandths of fm² per meV and atom, averaged over ranges of Q in 1/Å. Empty rows are skipped. Below the optical modes the scattering comes from few of the vectors, and is the least sure. Warming fills the low modes, but its thermal factor also weakens every one-phonon line, so the warm spectrum can lie under the cold one at high energies.

| Energy (meV) | 20 K, Q 0 to 2 | 20 K, Q 2 to 4 | 20 K, Q 4 to 6 | 20 K, Q 6 to 8 | 20 K, Q 8 to 10 | 300 K, Q 2 to 10 |
| --- | --- | --- | --- | --- | --- | --- |
| 0.0 to 2.6 | 0.1 | 0.9 | 3.9 | 8.1 | 22.7 | 72.3 |
| 2.6 to 5.2 | 0.2 | 3.8 | 8.3 | 18.8 | 31.6 | 79.3 |
| 5.2 to 7.9 | 0.6 | 10.4 | 22.6 | 40.3 | 70.4 | 119.5 |
| 7.9 to 10.5 | 1.0 | 12.0 | 27.8 | 52.2 | 87.3 | 112.9 |
| 10.5 to 13.1 | 1.1 | 15.6 | 33.5 | 66.9 | 99.8 | 111.8 |
| 13.1 to 15.7 | 1.7 | 18.6 | 42.1 | 86.5 | 126.1 | 116.3 |
| 15.7 to 18.4 | 2.1 | 21.2 | 51.1 | 101.1 | 143.1 | 119.1 |
| 18.4 to 21.0 | 1.4 | 12.9 | 32.6 | 65.0 | 89.9 | 70.5 |
| 21.0 to 23.6 | 1.1 | 10.4 | 25.6 | 50.1 | 70.9 | 53.2 |
| 23.6 to 26.2 | 1.1 | 11.5 | 28.7 | 51.1 | 78.5 | 53.9 |
| 26.2 to 28.8 | 1.2 | 11.2 | 28.7 | 52.9 | 76.2 | 50.4 |
| 28.8 to 31.5 | 1.0 | 9.7 | 24.8 | 44.9 | 65.2 | 41.5 |
| 31.5 to 34.1 | 0.9 | 9.4 | 24.8 | 45.4 | 68.0 | 41.2 |
| 34.1 to 36.7 | 1.3 | 10.5 | 29.1 | 51.4 | 74.9 | 44.1 |
| 36.7 to 39.3 | 1.0 | 7.9 | 20.9 | 38.7 | 58.2 | 32.9 |
| 39.3 to 42.0 | 0.7 | 6.4 | 16.0 | 28.7 | 44.0 | 24.6 |
| 42.0 to 44.6 | 0.8 | 6.3 | 15.2 | 28.1 | 40.5 | 22.7 |
| 44.6 to 47.2 | 0.5 | 4.9 | 13.5 | 23.6 | 34.7 | 19.3 |
| 47.2 to 49.8 | 0.7 | 7.2 | 17.6 | 32.4 | 47.8 | 26.2 |
| 49.8 to 52.4 | 0.7 | 6.4 | 16.4 | 28.7 | 42.4 | 23.0 |
| 52.4 to 55.1 | 0.8 | 7.9 | 20.9 | 36.3 | 53.9 | 29.0 |
| 55.1 to 57.7 | 0.9 | 9.4 | 23.5 | 42.8 | 64.1 | 33.7 |
| 57.7 to 60.3 | 1.2 | 10.0 | 26.0 | 46.5 | 71.0 | 36.5 |
| 60.3 to 62.9 | 1.2 | 7.9 | 21.8 | 39.0 | 58.3 | 29.8 |
| 62.9 to 65.5 | 1.2 | 6.3 | 16.7 | 31.2 | 47.0 | 23.5 |
| 65.5 to 68.2 | 1.2 | 6.5 | 17.7 | 31.2 | 49.0 | 24.1 |
| 68.2 to 70.8 | 1.4 | 7.4 | 20.7 | 34.0 | 55.1 | 26.9 |
| 70.8 to 73.4 | 1.3 | 5.6 | 14.9 | 27.4 | 42.4 | 20.6 |
| 73.4 to 76.0 | 0.4 | 2.0 | 5.3 | 9.1 | 14.5 | 7.0 |
| 76.0 to 78.7 | 0.6 | 2.7 | 7.6 | 14.0 | 22.5 | 10.5 |
| 78.7 to 81.3 | 0.9 | 3.9 | 10.8 | 19.9 | 30.1 | 14.5 |
| 81.3 to 83.9 | 0.5 | 1.9 | 5.0 | 9.6 | 15.1 | 7.0 |
| 83.9 to 86.5 | 0.8 | 2.7 | 7.3 | 13.0 | 19.9 | 9.6 |
| 86.5 to 89.1 | 0.7 | 2.2 | 5.9 | 11.1 | 16.4 | 7.9 |
| 89.1 to 91.8 | 0.5 | 1.6 | 4.3 | 8.0 | 13.0 | 5.9 |
| 91.8 to 94.4 | 0.2 | 0.8 | 2.0 | 3.7 | 6.1 | 2.8 |
| 120.6 to 123.2 | 0.1 | 0.5 | 1.3 | 2.5 | 3.4 | 1.4 |
| 123.2 to 125.9 | 0.0 | 0.2 | 0.6 | 0.8 | 1.4 | 0.5 |

These are the peaks of the mean spectrum at 20 K. A peak is a bin, 1.31 meV wide, that stands over three combined standard errors above the dip between it and any higher one. The search starts after the first bin that lies wholly above 0.1 THz, and at most the ten highest are listed.

| Energy (meV) | THz | S (fm² per meV and atom) | Standard error of S over ten batches of directions |
| --- | --- | --- | --- |
| 16.4 | 3.96 | 0.0917 | ±0.0010 |
| 29.5 | 7.13 | 0.0457 | ±0.0006 |
| 34.7 | 8.40 | 0.0496 | ±0.0007 |
| 38.7 | 9.35 | 0.0334 | ±0.0008 |
| 49.2 | 11.89 | 0.0293 | ±0.0004 |
| 53.1 | 12.84 | 0.0321 | ±0.0006 |
| 59.6 | 14.42 | 0.0400 | ±0.0007 |
| 62.3 | 15.06 | 0.0370 | ±0.0007 |
| 66.2 | 16.01 | 0.0278 | ±0.0004 |
| 68.8 | 16.64 | 0.0312 | ±0.0005 |

## Limits

The bars cover the sampling alone. Incoherent scattering, absorption, scattering by several phonons and the modes' widths are left out, as is which Q and E an instrument can reach. No separate long-range electric term is added to the phonons, so the splitting of longitudinal from transverse optical modes is missing at Γ and rough near it. The potential has no spins, and magnetic scattering is left out.
